# Growing a film: the amorphous limit and substrates: Yb5Tl3F24, polymorph F1

The nominal charges in Yb5Tl3F24 are Yb +3, Tl +3 and F -1.

Five copies of S1, of 128 atoms each, were melted in the learned potential at 2500 K, which is superheated and no melting point, and held there for 8 ps. Each liquid was relaxed as it stood, and also cooled from 1875 to 500 K at 43 K/ps and then relaxed.

To melt it, the crystal was expanded and heated in steps. The slowest element's mean square displacement in each step, as the median of the five, and then in each held liquid over its second half:
```
1200 K  1.29 Å²
1600 K  2.05 Å²
2000 K  3.96 Å²
2500 K  5.61 Å²
in the liquids: 6.4 6.3 10.2 7.2 7.9 Å²
```

Energies in meV/atom at 0 K. Strongest Bragg peak (S1 has 0.75; above 0.5 not counted as a glass). Share of the nominal anions bonded to another one.
```
melt  quench   E - E(S1)  V/V(S1)  Bragg peak  paired anions
   1  at once     +114.3     1.23        0.10           0.00
   2  at once      +96.6     1.19        0.12           0.00
   3  at once     +101.4     1.19        0.09           0.00
   4  at once      +93.5     1.13        0.17           0.00
   5  at once     +105.5     1.20        0.15           0.00
   1  cooled      +103.6     1.24        0.09           0.00
   2  cooled       +90.4     1.22        0.10           0.00
   3  cooled       +89.8     1.20        0.09           0.00
   4  cooled       +90.9     1.22        0.10           0.00
   5  cooled       +83.5     1.14        0.11           0.00
at once: 5 glasses, lowest +93.5, mean +102.3, standard deviation 8.1
cooled: 5 glasses, lowest +83.5, mean +91.6, standard deviation 7.3
```

The samples are small and were cooled in picoseconds, so a real amorphous film would lie lower, and the limit is an upper bound. The standard deviation is between melts, and leaves out the error of the potential. Only lattices were compared, with nothing calculated of the interface or of reactions at it. Matches in large cells often arise by chance.

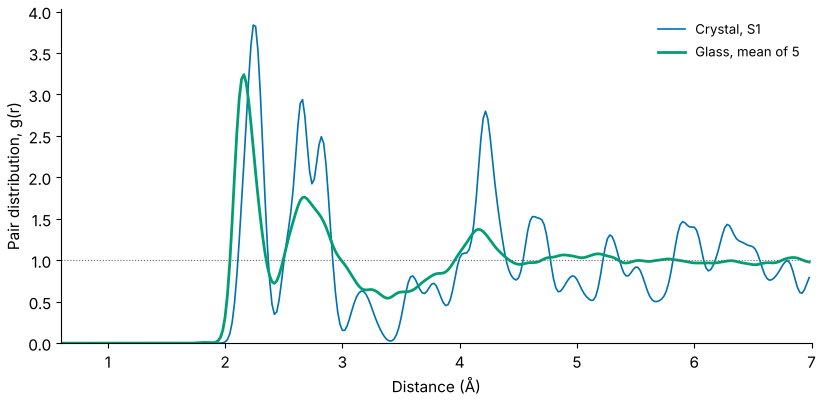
The pair distribution of all atoms in S1 and in the cooled glasses, broadened by 0.05 Å.

Each close polymorph's matches follow. Planes are indexed in the conventional cell on the first line, and a positive strain stretches the film.

```
F1: Pnma, a b c 6.071 6.814 4.562, angles 90.0 90.0 90.0, from DFT, at this ordering's positions with shared sites taken as one
substrate  face        film plane  cells, film:substrate  area (Å²)  film's strains (%)
TiO2       (0 0 1)     (1 1 0)                       1:2       42.0  +0.47 +0.43
MgF2       (0 0 1)     (1 1 0)                       1:2       42.2  +0.74 +0.70
CdTe       (0 0 1)     (1 1 0)                       1:2       42.6  +1.12 +1.09
KBr        (0 0 1)     (1 1 0)                       1:2       42.7  +1.33 +1.30
GaP        (1 1 1)     (1 0 1)                       1:4       51.2  +1.29 -2.24
Si         (1 1 1)     (1 0 1)                       1:4       51.2  +1.21 -2.32
substrates that match: 17 of 29, the first 6 shown
```

Those substrates' conventional cells, in Å, as relaxed in r²SCAN+rVV10:
```
TiO2     P4_2/mnm  4.583 4.583 2.951
MgF2     P4_2/mnm  4.595 4.595 3.030
CdTe     F-43m     6.523 6.523 6.523
KBr      Fm-3m     6.537 6.537 6.537
GaP      F-43m     5.439 5.439 5.439
Si       Fd-3m     5.434 5.434 5.434
```
